# Raman spectra of a single crystal: Fe5Ni4O2F14, polymorph F1

The nominal charges in Fe5Ni4O2F14 are Fe +2, Ni +2, O -2 and F -1.

## Ordering F1-420 (P1)

It stands for 56% of the polymorph at 300 K. Its modes are its own, so what follows isn't averaged with other orderings.

The modes are from r²SCAN+rVV10 with a Hubbard U of 2.67 eV on Fe and 3.56 eV on Ni, and the response to a field from HSE06, in our DFT code. The log of the vibrations tells of the spins and the U.

A single crystal shows a mode's Raman tensor entry by entry. With the laser polarised along i and the analyser along j, a line's area goes as the square of the entry ij, summed over a degenerate mode's partners, times (ν₀ − ν)⁴ (n + 1)/ν, as in a powder. The tensors are those calculated for the Raman spectrum, in the Cartesian axes of the relaxed cell, and are printed in its log.

The largest area is that of the mode at 549 cm⁻¹ (A) in the geometry yy, where the squared entry is 0.4844 Å⁴/amu. With that as 100, at 532 nm and 300 K, the areas are:

| cm⁻¹ | Symmetry | xx | yy | zz | yz | xz | xy |
| --- | --- | --- | --- | --- | --- | --- | --- |
| 42.4 | A | 3.7 | 3.4 | 2.1 | 1.4 | 0.4 | 0.2 |
| 51.1 | A | 11.1 | 7.9 | 0.5 | 0.7 | 0.2 | 0.9 |
| 64.2 | A | 14.3 | 9.8 | 11.0 | 0.2 | 0.7 | 2.9 |
| 69.9 | A | 0.8 | 2.3 | 5.4 | 1.5 | 1.0 | 0.3 |
| 75.2 | A | 0.2 | 0.4 | 1.9 | 0.1 | 7.5 | 0.0 |
| 83.3 | A | 7.0 | 0.2 | 19.8 | 2.7 | 2.2 | 0.6 |
| 87.3 | A | 0.4 | 17.3 | 34.2 | 0.6 | 5.0 | 0.0 |
| 95.6 | A | 7.4 | 0.7 | 0.0 | 0.4 | 2.5 | 2.8 |
| 98.2 | A | 1.3 | 9.0 | 0.1 | 1.0 | 4.9 | 1.1 |
| 103.4 | A | 6.9 | 0.4 | 8.7 | 0.0 | 0.8 | 0.1 |
| 103.8 | A | 0.0 | 0.8 | 3.8 | 0.3 | 1.5 | 0.1 |
| 107.9 | A | 7.8 | 7.6 | 0.1 | 0.8 | 1.0 | 3.3 |
| 111.4 | A | 4.4 | 0.4 | 1.3 | 0.0 | 0.9 | 0.1 |
| 113.6 | A | 2.5 | 0.2 | 0.8 | 0.5 | 0.2 | 0.5 |
| 115.6 | A | 0.0 | 1.0 | 1.2 | 0.9 | 5.0 | 0.0 |
| 117.3 | A | 2.0 | 1.1 | 6.6 | 0.6 | 0.2 | 1.7 |
| 123.4 | A | 4.5 | 3.9 | 0.0 | 0.0 | 0.4 | 0.0 |
| 124.8 | A | 1.1 | 0.0 | 0.4 | 0.0 | 3.1 | 0.0 |
| 125.4 | A | 14.4 | 0.4 | 0.3 | 0.1 | 7.6 | 3.7 |
| 127.6 | A | 0.4 | 1.8 | 4.2 | 9.9 | 0.2 | 0.7 |
| 130.2 | A | 3.2 | 2.2 | 0.2 | 0.8 | 0.8 | 0.4 |
| 138.8 | A | 3.8 | 2.6 | 1.5 | 0.4 | 0.0 | 1.0 |
| 141.2 | A | 0.2 | 5.3 | 11.1 | 3.9 | 18.9 | 3.9 |
| 145.2 | A | 0.2 | 0.0 | 1.8 | 0.1 | 0.0 | 0.1 |
| 147.5 | A | 0.5 | 0.0 | 1.3 | 0.8 | 0.2 | 0.1 |
| 152.6 | A | 0.9 | 4.8 | 0.7 | 0.1 | 0.3 | 0.4 |
| 153.8 | A | 3.8 | 2.5 | 6.5 | 0.0 | 7.8 | 0.0 |
| 155.3 | A | 0.9 | 2.0 | 0.0 | 0.0 | 0.4 | 0.1 |
| 155.6 | A | 0.5 | 3.3 | 0.7 | 0.0 | 0.5 | 0.0 |
| 158.2 | A | 1.9 | 1.0 | 0.2 | 0.5 | 7.4 | 0.1 |
| 161.8 | A | 2.8 | 7.1 | 44.7 | 2.5 | 12.4 | 3.0 |
| 162.9 | A | 2.4 | 0.3 | 14.3 | 1.0 | 1.3 | 0.0 |
| 163.0 | A | 0.8 | 0.7 | 4.4 | 0.2 | 0.6 | 0.0 |
| 165.6 | A | 0.9 | 0.8 | 2.1 | 0.1 | 0.7 | 0.0 |
| 167.1 | A | 0.1 | 8.5 | 0.4 | 0.0 | 0.1 | 1.1 |
| 169.6 | A | 0.0 | 0.7 | 0.2 | 0.1 | 0.7 | 0.3 |
| 172.9 | A | 0.0 | 0.5 | 11.8 | 0.3 | 0.0 | 2.0 |
| 173.6 | A | 0.0 | 0.1 | 1.0 | 1.0 | 0.0 | 0.0 |
| 175.5 | A | 0.0 | 0.0 | 6.1 | 0.0 | 1.9 | 0.1 |
| 177.3 | A | 0.1 | 0.8 | 6.1 | 0.1 | 3.8 | 0.4 |
| 178.2 | A | 0.8 | 0.8 | 1.7 | 1.8 | 0.3 | 0.1 |
| 180.8 | A | 0.4 | 13.0 | 4.9 | 0.7 | 0.3 | 1.0 |
| 182.2 | A | 0.0 | 1.3 | 17.3 | 0.2 | 9.7 | 0.0 |
| 184.7 | A | 1.4 | 18.5 | 1.9 | 3.5 | 0.0 | 1.1 |
| 187.8 | A | 5.4 | 2.5 | 0.4 | 0.0 | 0.7 | 0.3 |
| 189.8 | A | 1.0 | 0.9 | 8.8 | 0.1 | 0.0 | 3.1 |
| 195.3 | A | 14.8 | 3.3 | 10.0 | 0.3 | 0.1 | 1.9 |
| 197.7 | A | 1.7 | 0.6 | 1.0 | 0.3 | 0.6 | 0.1 |
| 201.3 | A | 0.1 | 0.5 | 14.7 | 1.9 | 0.4 | 2.0 |
| 201.6 | A | 0.1 | 0.0 | 2.6 | 0.0 | 3.6 | 0.0 |
| 205.0 | A | 1.0 | 1.3 | 0.0 | 0.4 | 1.8 | 0.0 |
| 206.9 | A | 1.1 | 7.7 | 0.0 | 1.1 | 0.8 | 1.4 |
| 210.2 | A | 0.7 | 0.0 | 0.4 | 1.2 | 0.0 | 0.1 |
| 218.9 | A | 0.0 | 1.0 | 0.6 | 1.9 | 0.4 | 0.0 |
| 219.3 | A | 0.1 | 3.1 | 3.7 | 0.0 | 2.9 | 1.0 |
| 227.3 | A | 0.3 | 0.0 | 8.4 | 0.0 | 0.4 | 0.0 |
| 229.5 | A | 16.7 | 1.2 | 4.8 | 0.5 | 0.8 | 5.2 |
| 235.5 | A | 12.0 | 0.2 | 6.3 | 0.0 | 0.3 | 5.4 |
| 238.6 | A | 12.1 | 0.6 | 0.3 | 1.3 | 0.0 | 0.0 |
| 241.9 | A | 5.8 | 0.6 | 8.3 | 0.8 | 0.0 | 9.3 |
| 244.1 | A | 19.4 | 0.3 | 0.3 | 5.0 | 6.4 | 3.1 |
| 245.7 | A | 5.1 | 1.2 | 2.8 | 6.6 | 3.8 | 2.3 |
| 247.9 | A | 0.0 | 3.1 | 2.0 | 1.3 | 0.3 | 1.2 |
| 254.0 | A | 5.0 | 1.1 | 0.7 | 0.4 | 0.1 | 9.7 |
| 254.8 | A | 0.6 | 0.0 | 0.4 | 4.0 | 3.5 | 6.8 |
| 257.0 | A | 4.7 | 0.6 | 8.3 | 8.9 | 3.8 | 3.1 |
| 260.8 | A | 2.9 | 1.2 | 1.1 | 1.6 | 0.3 | 0.6 |
| 265.8 | A | 23.4 | 17.9 | 3.5 | 8.2 | 1.2 | 7.1 |
| 267.2 | A | 2.1 | 0.0 | 0.1 | 2.8 | 5.0 | 0.0 |
| 268.9 | A | 0.1 | 0.0 | 5.0 | 0.2 | 2.6 | 0.0 |
| 270.4 | A | 7.3 | 1.4 | 0.3 | 17.7 | 10.2 | 0.3 |
| 271.3 | A | 96.1 | 29.1 | 24.2 | 17.6 | 3.7 | 1.6 |
| 274.2 | A | 0.0 | 3.1 | 2.9 | 6.8 | 0.0 | 0.9 |
| 275.9 | A | 0.0 | 3.7 | 5.1 | 28.1 | 5.6 | 0.2 |
| 277.8 | A | 4.9 | 9.8 | 0.2 | 9.4 | 4.2 | 1.0 |
| 280.8 | A | 21.3 | 3.1 | 3.0 | 8.3 | 2.2 | 2.8 |
| 283.9 | A | 1.6 | 8.7 | 0.7 | 1.1 | 0.6 | 4.5 |
| 284.0 | A | 0.2 | 7.8 | 0.9 | 2.0 | 3.1 | 1.2 |
| 285.6 | A | 0.2 | 1.9 | 3.5 | 0.2 | 1.3 | 1.7 |
| 288.7 | A | 0.3 | 0.1 | 0.0 | 7.7 | 8.7 | 1.6 |
| 289.4 | A | 8.3 | 0.4 | 5.0 | 0.0 | 0.1 | 0.9 |
| 294.1 | A | 5.2 | 18.0 | 0.1 | 0.5 | 0.8 | 1.5 |
| 295.4 | A | 3.1 | 0.4 | 0.1 | 0.7 | 2.3 | 0.2 |
| 298.7 | A | 0.8 | 3.2 | 1.6 | 1.8 | 0.1 | 0.6 |
| 304.1 | A | 10.4 | 17.1 | 1.9 | 2.3 | 0.1 | 0.2 |
| 307.8 | A | 2.0 | 2.8 | 0.4 | 0.2 | 0.7 | 0.1 |
| 308.1 | A | 1.1 | 3.7 | 0.0 | 0.5 | 0.0 | 1.0 |
| 314.0 | A | 0.0 | 2.3 | 1.4 | 2.8 | 3.1 | 0.1 |
| 317.7 | A | 0.5 | 1.2 | 1.7 | 0.0 | 5.5 | 9.9 |
| 319.4 | A | 0.1 | 0.0 | 0.0 | 1.3 | 0.7 | 1.4 |
| 324.7 | A | 5.6 | 2.3 | 0.8 | 0.1 | 6.7 | 11.3 |
| 325.9 | A | 5.0 | 0.7 | 0.6 | 1.9 | 0.0 | 0.9 |
| 328.0 | A | 1.5 | 1.2 | 11.6 | 0.1 | 0.8 | 4.1 |
| 332.2 | A | 0.2 | 0.1 | 0.0 | 0.4 | 1.3 | 0.8 |
| 337.3 | A | 0.8 | 0.0 | 0.0 | 0.2 | 0.0 | 0.0 |
| 343.3 | A | 0.9 | 0.0 | 0.9 | 0.3 | 0.1 | 0.0 |
| 345.3 | A | 0.9 | 5.0 | 4.4 | 0.6 | 0.9 | 1.9 |
| 348.6 | A | 3.6 | 0.9 | 7.4 | 2.6 | 1.0 | 0.9 |
| 351.4 | A | 8.9 | 0.5 | 5.1 | 0.9 | 2.6 | 2.0 |
| 353.7 | A | 0.3 | 0.6 | 0.0 | 0.4 | 0.7 | 0.4 |
| 355.1 | A | 2.5 | 3.7 | 0.2 | 0.4 | 4.1 | 0.7 |
| 356.1 | A | 0.6 | 1.2 | 4.1 | 0.0 | 1.0 | 0.4 |
| 356.9 | A | 7.7 | 5.5 | 5.8 | 0.0 | 0.2 | 0.3 |
| 360.0 | A | 1.4 | 21.0 | 5.5 | 0.1 | 0.8 | 0.2 |
| 360.8 | A | 0.9 | 0.1 | 0.0 | 0.1 | 0.1 | 1.1 |
| 365.9 | A | 10.5 | 4.9 | 9.9 | 1.1 | 0.1 | 3.3 |
| 369.1 | A | 41.4 | 4.9 | 37.9 | 0.4 | 1.4 | 18.1 |
| 370.4 | A | 1.2 | 0.0 | 1.1 | 0.3 | 0.7 | 7.0 |
| 373.0 | A | 8.5 | 13.5 | 7.0 | 0.8 | 1.8 | 0.0 |
| 375.9 | A | 0.7 | 0.2 | 1.5 | 3.1 | 0.0 | 0.5 |
| 378.5 | A | 0.2 | 1.2 | 0.1 | 0.9 | 2.0 | 0.0 |
| 383.5 | A | 2.8 | 6.0 | 0.9 | 10.5 | 0.0 | 1.3 |
| 386.6 | A | 2.4 | 2.4 | 6.8 | 0.0 | 0.6 | 0.2 |
| 386.9 | A | 8.6 | 2.9 | 9.3 | 0.5 | 0.1 | 2.8 |
| 392.9 | A | 0.5 | 0.0 | 0.5 | 0.1 | 0.4 | 0.2 |
| 396.6 | A | 0.4 | 0.0 | 0.7 | 0.7 | 0.1 | 0.1 |
| 397.6 | A | 0.5 | 1.8 | 3.4 | 0.0 | 0.3 | 0.7 |
| 399.4 | A | 0.9 | 0.3 | 2.4 | 3.1 | 1.6 | 2.3 |
| 406.2 | A | 3.1 | 2.0 | 4.4 | 0.3 | 0.9 | 0.3 |
| 410.6 | A | 7.1 | 4.4 | 7.8 | 9.4 | 1.1 | 0.0 |
| 414.6 | A | 0.5 | 2.0 | 1.2 | 0.9 | 0.1 | 0.1 |
| 418.2 | A | 0.8 | 4.9 | 1.0 | 0.5 | 0.0 | 1.1 |
| 423.5 | A | 0.2 | 0.3 | 2.8 | 0.1 | 0.1 | 0.9 |
| 424.0 | A | 0.3 | 0.1 | 0.3 | 0.7 | 0.0 | 0.2 |
| 429.4 | A | 2.9 | 1.6 | 1.1 | 0.1 | 0.4 | 0.1 |
| 432.3 | A | 1.4 | 0.0 | 2.9 | 1.9 | 0.8 | 0.1 |
| 434.4 | A | 0.0 | 2.6 | 0.2 | 0.0 | 0.2 | 0.0 |
| 441.5 | A | 1.0 | 10.2 | 3.5 | 21.1 | 2.0 | 0.3 |
| 452.7 | A | 18.0 | 22.1 | 14.8 | 8.3 | 8.4 | 0.4 |
| 455.0 | A | 0.6 | 0.0 | 0.1 | 0.7 | 0.1 | 0.0 |
| 458.9 | A | 1.3 | 0.5 | 0.1 | 0.9 | 0.3 | 0.1 |
| 462.2 | A | 1.8 | 8.5 | 1.3 | 1.6 | 2.5 | 0.1 |
| 466.1 | A | 0.1 | 0.4 | 7.4 | 0.0 | 0.0 | 0.9 |
| 469.7 | A | 0.0 | 3.8 | 0.5 | 0.6 | 0.1 | 0.0 |
| 473.3 | A | 14.3 | 8.8 | 2.7 | 5.4 | 0.2 | 0.1 |
| 477.5 | A | 0.3 | 5.7 | 0.1 | 0.0 | 0.4 | 0.0 |
| 482.0 | A | 6.7 | 15.3 | 1.9 | 3.2 | 0.6 | 0.2 |
| 487.9 | A | 1.3 | 4.3 | 0.6 | 5.3 | 1.0 | 1.3 |
| 514.2 | A | 8.5 | 4.3 | 13.6 | 0.2 | 0.4 | 1.7 |
| 517.2 | A | 0.0 | 1.5 | 0.3 | 0.4 | 2.2 | 0.2 |
| 520.8 | A | 1.3 | 4.5 | 2.0 | 0.1 | 3.4 | 0.1 |
| 526.5 | A | 6.0 | 5.7 | 10.0 | 0.1 | 0.0 | 0.3 |
| 531.4 | A | 2.9 | 9.1 | 1.6 | 4.8 | 1.4 | 0.6 |
| 531.8 | A | 9.2 | 26.3 | 3.0 | 0.2 | 0.2 | 2.2 |
| 549.1 | A | 43.1 | 100.0 | 0.5 | 0.3 | 9.1 | 20.5 |
| 560.9 | A | 17.7 | 37.5 | 28.2 | 10.5 | 4.9 | 0.6 |
| 584.0 | A | 0.1 | 8.0 | 5.3 | 7.5 | 21.0 | 1.6 |

The polar modes' values are for transverse waves, and a geometry that makes a longitudinal or an oblique wave would shift them.

The Raman tensors are static ones, which hold for a laser well below the crystal's electronic transitions. On its k-mesh, r²SCAN+rVV10+U gives a gap of 2.42 eV and a smallest direct gap of 2.63 eV. The HSE06 run for the field gives a gap of 2.80 eV on its own mesh. The laser's 2.33 eV is 0.09 eV below the smallest calculated gap, where the approach to resonance can already strengthen some lines more than others.

These gaps are only a guide to where absorption starts, since semilocal functionals tend to make gaps too small, a k-mesh can miss the band edges, and excitons are left out. The modes' frequencies and symmetries don't depend on the laser, but the strengths are those of scattering far from resonance, and a spectrum measured with this laser may have different ones.

A band gap doesn't give the energies of any transitions within the d shell of Fe and the d shell of Ni, which can lie below it. One near the laser's energy could change the lines' strengths.

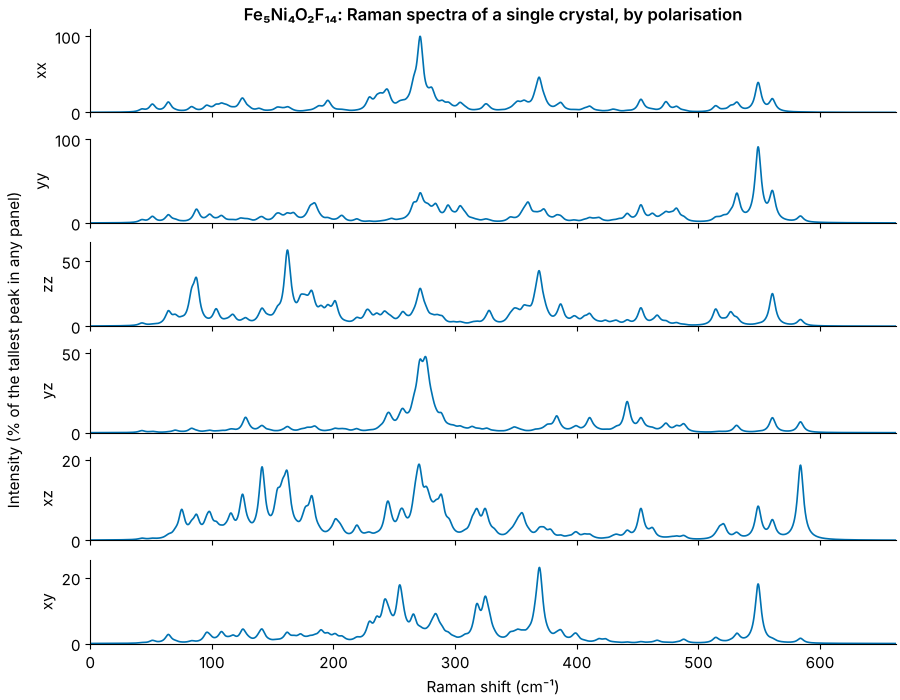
The Raman spectra of a single crystal of ordering F1-420 (P1) at 532 nm and 300 K, with resonance left out. Each panel's two letters are the Cartesian axes along which the incoming and the scattered light are polarised, and each has its own scale. Lines are drawn 6 cm⁻¹ wide.
